# Inelastic neutron scattering: Rb3Li2Tl2Ag2Sb9O27, polymorph S3

The nominal charges in Rb3Li2Tl2Ag2Sb9O27 are Rb +1, Li +1, Tl +1, Ag +1, Sb +5 and O -2.

The phonons here are calculated in the learned interatomic potential that was used for the structure search.

A neutron that creates a phonon loses that phonon's energy, so the scattering at each momentum transfer Q maps the spectrum. For one mode of angular frequency ω and eigenvector e, the strength is |Σ b·exp(−Q·U·Q/2)·(Q·e)/√m|²·(n + 1)·ħ/(2ω). Σ runs over the primitive cell's N atoms, b is the natural element's coherent scattering length in pymatgen's table, U the atom's mean square displacement, m its mass and n the mode's occupation. The dynamical matrix is taken at Q with the atoms' positions in its phases, so e already holds the phase factor through which the atoms interfere. S(Q, E) is the sum of the strengths in an energy bin, averaged over the directions of Q, and divided by N and by the bin's width. Modes under 0.1 THz are left out.

## Polymorph S3

The phonons are the learned potential's, from a supercell of 3060 atoms. In each of 40 shells of Q, 0.25 1/Å thick, 100 vectors were drawn at random. The table gives S(Q, E) in thousandths of fm² per meV and atom, averaged over ranges of Q in 1/Å. Empty rows are skipped. Below the optical modes the scattering comes from few of the vectors, and is the least sure. Warming fills the low modes, but its thermal factor also weakens every one-phonon line, so the warm spectrum can lie under the cold one at high energies.

| Energy (meV) | 20 K, Q 0 to 2 | 20 K, Q 2 to 4 | 20 K, Q 4 to 6 | 20 K, Q 6 to 8 | 20 K, Q 8 to 10 | 300 K, Q 2 to 10 |
| --- | --- | --- | --- | --- | --- | --- |
| 0.0 to 2.6 | 0.5 | 10.2 | 5.9 | 20.9 | 54.5 | 177.6 |
| 2.6 to 5.2 | 2.4 | 25.4 | 64.0 | 116.0 | 165.3 | 286.9 |
| 5.2 to 7.8 | 3.3 | 28.8 | 69.2 | 130.7 | 193.9 | 231.6 |
| 7.8 to 10.5 | 2.1 | 19.2 | 47.3 | 91.1 | 132.2 | 138.2 |
| 10.5 to 13.1 | 1.7 | 17.2 | 41.4 | 85.3 | 128.7 | 116.2 |
| 13.1 to 15.7 | 1.4 | 14.8 | 34.3 | 67.6 | 94.0 | 84.8 |
| 15.7 to 18.3 | 1.0 | 10.2 | 23.3 | 53.8 | 71.5 | 59.7 |
| 18.3 to 20.9 | 0.5 | 6.8 | 16.4 | 32.0 | 45.6 | 36.0 |
| 20.9 to 23.5 | 0.4 | 4.1 | 9.6 | 18.4 | 30.7 | 20.3 |
| 23.5 to 26.1 | 0.6 | 8.0 | 18.8 | 34.8 | 50.8 | 33.2 |
| 26.1 to 28.7 | 0.6 | 8.2 | 17.8 | 35.1 | 49.5 | 31.3 |
| 28.7 to 31.4 | 0.8 | 14.5 | 33.7 | 62.0 | 90.9 | 53.9 |
| 31.4 to 34.0 | 0.8 | 10.9 | 27.0 | 47.6 | 72.4 | 40.8 |
| 34.0 to 36.6 | 0.7 | 9.6 | 22.7 | 43.4 | 62.8 | 34.7 |
| 36.6 to 39.2 | 1.0 | 10.4 | 27.1 | 48.5 | 70.9 | 38.3 |
| 39.2 to 41.8 | 0.7 | 5.8 | 15.0 | 30.4 | 42.7 | 22.5 |
| 41.8 to 44.4 | 1.1 | 7.0 | 19.5 | 35.7 | 53.5 | 26.3 |
| 44.4 to 47.0 | 1.0 | 6.2 | 17.1 | 30.1 | 44.8 | 22.0 |
| 47.0 to 49.7 | 1.2 | 6.6 | 17.6 | 31.4 | 46.5 | 22.4 |
| 49.7 to 52.3 | 1.4 | 6.1 | 15.9 | 28.2 | 44.0 | 20.3 |
| 52.3 to 54.9 | 1.1 | 4.7 | 12.6 | 21.6 | 33.6 | 15.6 |
| 54.9 to 57.5 | 0.6 | 5.8 | 15.6 | 26.5 | 42.7 | 19.9 |
| 57.5 to 60.1 | 0.6 | 5.9 | 17.6 | 29.1 | 43.2 | 20.9 |
| 60.1 to 62.7 | 0.8 | 8.3 | 22.9 | 39.6 | 58.5 | 27.9 |
| 62.7 to 65.3 | 0.9 | 7.1 | 18.4 | 32.8 | 47.5 | 22.7 |
| 65.3 to 67.9 | 0.6 | 5.7 | 14.3 | 27.0 | 38.2 | 18.2 |
| 67.9 to 70.6 | 0.9 | 6.4 | 16.8 | 29.2 | 45.0 | 20.5 |
| 70.6 to 73.2 | 1.2 | 7.0 | 17.0 | 29.2 | 43.9 | 20.3 |
| 73.2 to 75.8 | 0.9 | 4.6 | 12.8 | 22.1 | 33.9 | 15.2 |
| 75.8 to 78.4 | 1.8 | 7.5 | 21.1 | 38.5 | 56.3 | 25.5 |
| 78.4 to 81.0 | 0.7 | 3.0 | 8.6 | 14.8 | 23.4 | 10.2 |
| 81.0 to 83.6 | 0.5 | 2.1 | 4.7 | 8.8 | 14.1 | 6.0 |
| 83.6 to 86.2 | 0.1 | 0.4 | 1.0 | 1.5 | 3.0 | 1.2 |
| 86.2 to 88.8 | 0.0 | 0.1 | 0.0 | 0.1 | 0.4 | 0.1 |
| 88.8 to 91.5 | 0.5 | 2.0 | 5.5 | 9.8 | 17.2 | 7.0 |
| 91.5 to 94.1 | 0.5 | 1.9 | 5.1 | 9.0 | 13.5 | 5.9 |
| 94.1 to 96.7 | 0.5 | 1.9 | 5.3 | 9.9 | 15.4 | 6.5 |
| 96.7 to 99.3 | 0.5 | 1.8 | 4.8 | 9.0 | 14.1 | 5.9 |
| 99.3 to 101.9 | 0.3 | 1.1 | 3.3 | 5.9 | 9.7 | 4.0 |
| 101.9 to 104.5 | 0.2 | 1.0 | 2.5 | 4.7 | 7.7 | 3.1 |
| 104.5 to 107.1 | 0.0 | 0.1 | 0.1 | 0.0 | 0.2 | 0.1 |

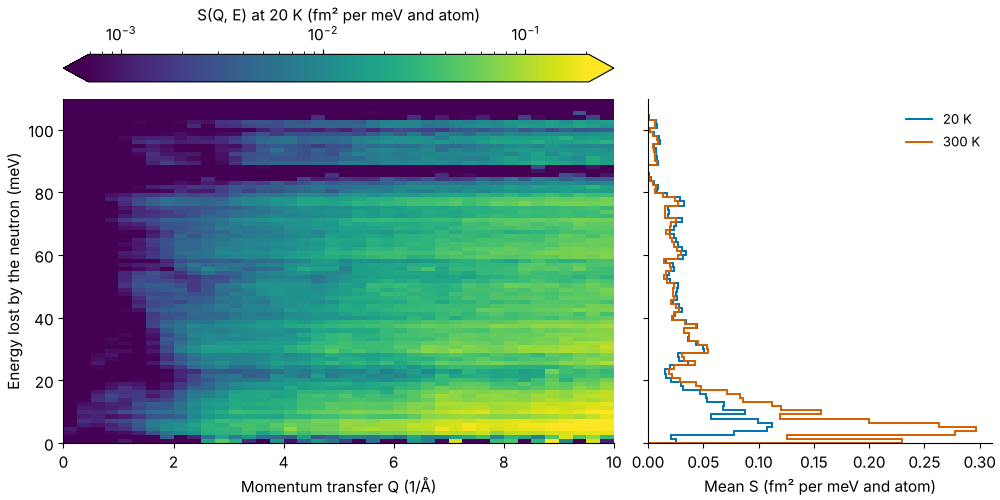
The coherent one-phonon scattering by a powder of S3 at 20 K (left, on a logarithmic scale), and its mean over Q from 2 to 10 1/Å at two temperatures (right). The speckle comes from sampling 100 vectors in each shell of Q.

These are the peaks of the mean spectrum at 20 K. A peak is a bin, 1.31 meV wide, that stands over three combined standard errors above the dip between it and any higher one. The search starts after the first bin that lies wholly above 0.1 THz, and at most the ten highest are listed.

| Energy (meV) | THz | S (fm² per meV and atom) | Standard error of S over ten batches of directions |
| --- | --- | --- | --- |
| 5.9 | 1.42 | 0.1123 | ±0.0017 |
| 9.8 | 2.37 | 0.0879 | ±0.0010 |
| 25.5 | 6.16 | 0.0364 | ±0.0009 |
| 29.4 | 7.11 | 0.0505 | ±0.0011 |
| 37.2 | 9.00 | 0.0443 | ±0.0011 |
| 42.5 | 10.27 | 0.0303 | ±0.0005 |
| 50.3 | 12.16 | 0.0270 | ±0.0005 |
| 60.8 | 14.69 | 0.0341 | ±0.0007 |
| 71.2 | 17.22 | 0.0305 | ±0.0010 |
| 76.4 | 18.48 | 0.0326 | ±0.0004 |

## Limits

As a test, six supercells were drawn from the harmonic phonons' own distribution of displacements, with zero-point motion. This is the rms force that the harmonic constants miss in them, as a share of the whole, at the first of 100, 300 and 600 K where it passes 40%. The test's supercell is smaller than the phonons', and has harmonic constants of its own. A large share need not shift an element's mean frequency much.

| T (K) | All atoms of S3 | Li | O | Rb | Ag | Sb | Tl |
| --- | --- | --- | --- | --- | --- | --- | --- |
| 300 | 22% | 31% | 21% | 29% | 45% | 21% | 34% |

The bars cover the sampling alone. Incoherent scattering, absorption, scattering by several phonons and the modes' widths are left out, as is which Q and E an instrument can reach. With the force constants interpolated between the supercell's own wave vectors, S3 has imaginary modes down to 0.55i THz, which are left out of any sum that meets them. At q = (1/5, 0, 0) in the conventional cell's reciprocal axes, interpolation gives 0.55i THz, and a supercell that holds that wave vector gives 0.54 THz. So that mode is an artefact of the interpolation. False softness tends to overstate the atoms' thermal motion, and makes other values that hang on the lowest modes less sure. For Ag in S3 45% of the rms force isn't harmonic at 300 K, so that element's motion is rough from there. No separate long-range electric term is added to the phonons, so the splitting of longitudinal from transverse optical modes is missing at Γ and rough near it.
